# Work function: VXe2Se3N, polymorph S1

The slabs' levels are VASP's, in r²SCAN+rVV10.

The nominal charges in VXe2Se3N are V +5, Xe +2, Se -2 and N -3.

## Set-up

The slabs are cut from polymorph S1, as DFT relaxed it. Some spins start up and the others down, as in the lowest order that fits the crystal's cell. No other order or filling of the orbitals was tried in the slabs. U is 1.5 eV on V, as calculated for this crystal. The crystal's cell and atoms were relaxed without U, and are kept. The slabs are those of the surface energies, with the same indices.

As it is calculated here the crystal is a metal, so it has a work function and no band edges. That is the energy from the Fermi level to the vacuum just outside a face.

## The (001) face

The slab has 56 atoms in 1 repeat of the crystal, and as cut is 20.9 Å thick. No thicker one was run in DFT.

This is VASP's electrostatic energy of an electron, averaged over planes, on the slab's own zero. Each pair is a height above the slab's middle in Å and the energy in eV.

```
−17.22 4.052; −16.72 4.052; −16.22 4.052; −15.72 4.052; −15.22 4.052; −14.72 4.052; −14.22 4.052; −13.72 4.051; −13.22 4.047; −12.72 4.026; −12.22 3.919; −11.72 3.392; −11.22 1.829; −10.72 −0.137; −10.22 −2.632; −9.72 −2.844; −9.22 −0.389; −8.72 2.255; −8.22 3.447; −7.72 2.802; −7.22 0.516; −6.72 −2.807; −6.22 −3.917; −5.72 −1.061; −5.22 2.051; −4.72 3.468; −4.22 3.208; −3.72 1.068; −3.22 −2.557; −2.72 −4.477; −2.22 −1.557; −1.72 1.928; −1.22 3.457; −0.72 3.310; −0.22 0.713; 0.28 −6.435; 0.78 −9.284; 1.28 −7.316; 1.78 −6.670; 2.28 −7.798; 2.78 −7.548; 3.28 −6.717; 3.78 −7.907; 4.28 −6.765; 4.78 −7.986; 5.28 −7.917; 5.78 −6.004; 6.28 −9.404; 6.78 −8.039; 7.28 −2.972; 7.78 2.450; 8.28 3.397; 8.78 2.664; 9.28 0.739; 9.78 −2.756; 10.28 −4.436; 10.78 −1.147; 11.28 2.037; 11.78 3.530; 12.28 3.856; 12.78 3.920; 13.28 3.932; 13.78 3.935; 14.28 3.936; 14.78 3.936; 15.28 3.936; 15.78 3.936; 16.28 3.936; 16.78 3.936; 17.28 3.936
```

The vacuum level, read 1.5 Å from the cell's edge, is 4.052 eV below the slab and 3.936 above it. It changes by 0.000 eV over the next 0.7 Å inward.

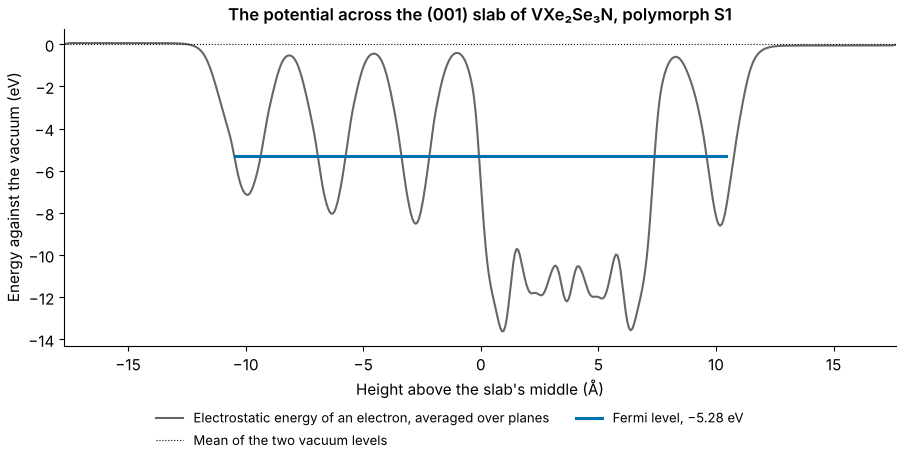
The potential across the (001) slab in r²SCAN+rVV10+U, with its Fermi level.

At each point of the relaxation the driver returned the mean vacuum level and the Fermi level, in eV.

| Point | Vacuum | Fermi level | Difference |
| --- | --- | --- | --- |
| 1 | 4.008 | −1.291 | 5.299 |
| 2 | 4.005 | −1.287 | 5.292 |
| 3 | 4.012 | −1.296 | 5.308 |
| 4 | 4.006 | −1.291 | 5.297 |
| 5 | 4.000 | −1.294 | 5.294 |
| 6 | 3.993 | −1.278 | 5.271 |
| 7 | 3.994 | −1.283 | 5.277 |

```
 E-fermi :  -1.2833     XC(G=0):  -5.7242     alpha+bet : -4.2345
```

The slab's Fermi level is −1.283 eV, so its work function is 5.33 and 5.22 eV below and above.

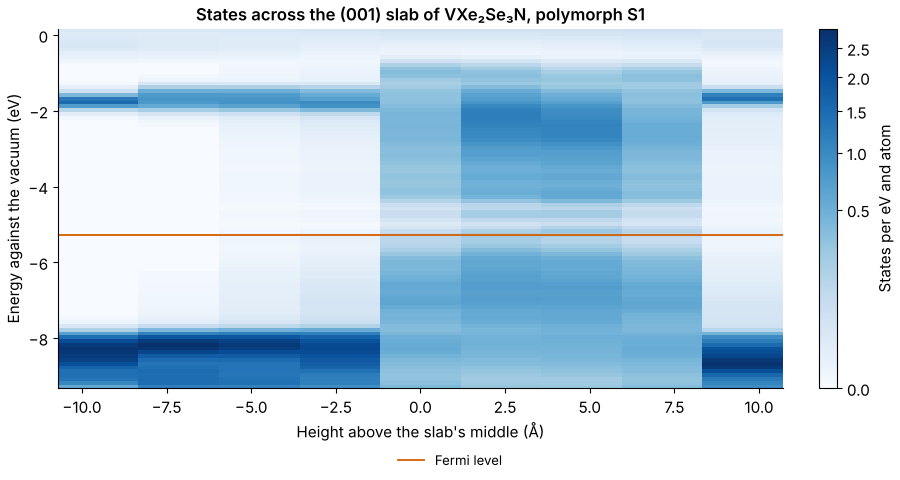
The density of states in slices across the (001) slab in r²SCAN+rVV10+U, counting only what lies within the atoms' spheres, with each atom shared between its two nearest slices. It comes from a 5×3×1 mesh with each level broadened by a Gaussian of 0.1 eV, so edges are blurred and a wide band can show false dips. The colour scale is stretched at its low end, so that faint states show.

## The (0 1 −1) face

The slab has 56 atoms in 1 repeat of the crystal, and as cut is 10.5 Å thick. No thicker one was run in DFT.

This is VASP's electrostatic energy of an electron, averaged over planes, on the slab's own zero. Each pair is a height above the slab's middle in Å and the energy in eV.

```
−12.04 2.521; −11.54 2.521; −11.04 2.521; −10.54 2.521; −10.04 2.521; −9.54 2.521; −9.04 2.521; −8.54 2.521; −8.04 2.520; −7.54 2.516; −7.04 2.497; −6.54 2.398; −6.04 1.924; −5.54 0.243; −5.04 −1.856; −4.54 −3.681; −4.04 −4.706; −3.54 −3.732; −3.04 −2.853; −2.54 −3.993; −2.04 −5.596; −1.54 −4.615; −1.04 −2.271; −0.54 −0.688; −0.04 −2.574; 0.46 −4.442; 0.96 −5.495; 1.46 −3.512; 1.96 −3.259; 2.46 −4.559; 2.96 −4.942; 3.46 −3.394; 3.96 −1.466; 4.46 −0.757; 4.96 0.254; 5.46 1.094; 5.96 1.790; 6.46 2.301; 6.96 2.477; 7.46 2.513; 7.96 2.520; 8.46 2.521; 8.96 2.522; 9.46 2.522; 9.96 2.522; 10.46 2.522; 10.96 2.522; 11.46 2.522; 11.96 2.522
```

The vacuum level, read 1.5 Å from the cell's edge, is 2.520 eV below the slab and 2.522 above it. It changes by 0.000 eV over the next 0.7 Å inward.

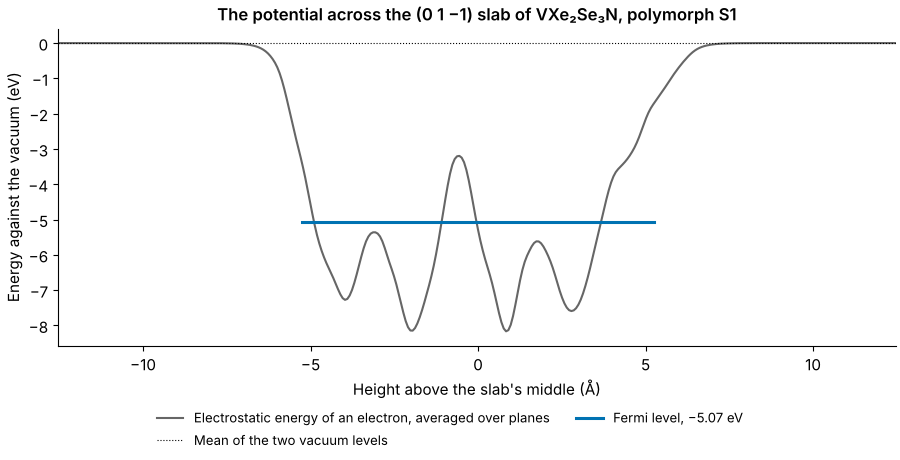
The potential across the (0 1 −1) slab in r²SCAN+rVV10+U, with its Fermi level.

At each point of the relaxation the driver returned the mean vacuum level and the Fermi level, in eV.

| Point | Vacuum | Fermi level | Difference |
| --- | --- | --- | --- |
| 1 | 2.549 | −2.828 | 5.377 |
| 2 | 2.547 | −2.799 | 5.346 |
| 3 | 2.536 | −2.654 | 5.190 |
| 4 | 2.521 | −2.547 | 5.068 |

```
 E-fermi :  -2.5466     XC(G=0):  -3.8297     alpha+bet : -2.7115
```

The slab's Fermi level is −2.547 eV, so its work function is 5.07 and 5.07 eV below and above.

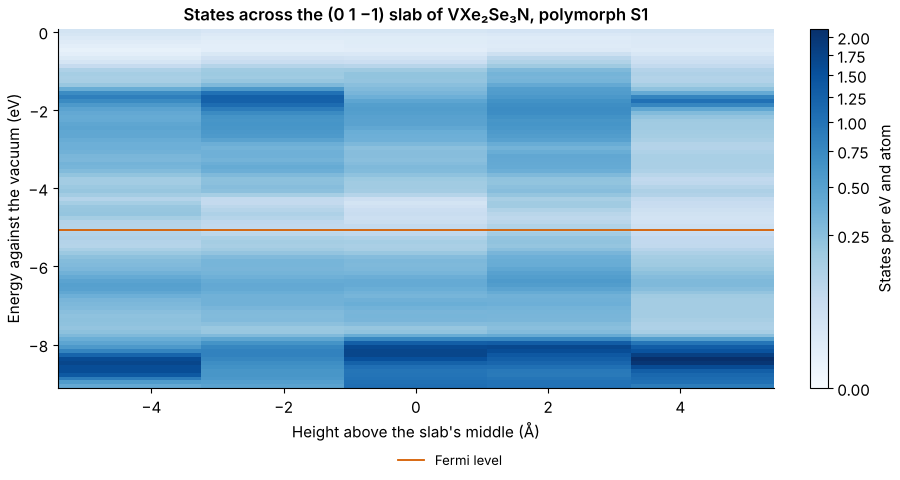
The density of states in slices across the (0 1 −1) slab in r²SCAN+rVV10+U, counting only what lies within the atoms' spheres, with each atom shared between its two nearest slices. It comes from a 5×2×1 mesh with each level broadened by a Gaussian of 0.1 eV, so edges are blurred and a wide band can show false dips. The colour scale is stretched at its low end, so that faint states show.

To test the mesh, the starting geometry of (001) is run on 5×3×1 and on 7×4×1. The Fermi level and the planar averages, on each in turn:

```
 E-fermi :  -1.2914     XC(G=0):  -5.7166     alpha+bet : -4.2380

−16.22 4.016; −14.72 4.016; −13.22 4.013; −11.72 3.717; −10.22 −2.922; −8.72 1.995; −7.22 0.825; −5.72 −1.402; −4.22 3.171; −2.72 −4.502; −1.22 3.434; 0.28 −6.451; 1.78 −6.678; 3.28 −6.708; 4.78 −7.919; 6.28 −9.333; 7.78 2.464; 9.28 0.324; 10.78 −1.733; 12.28 3.880; 13.78 4.000; 15.28 4.000; 16.78 4.000

 E-fermi :  -1.2912     XC(G=0):  -5.7165     alpha+bet : -4.2379

−16.22 4.017; −14.72 4.017; −13.22 4.014; −11.72 3.717; −10.22 −2.921; −8.72 1.995; −7.22 0.825; −5.72 −1.402; −4.22 3.172; −2.72 −4.502; −1.22 3.435; 0.28 −6.450; 1.78 −6.677; 3.28 −6.703; 4.78 −7.918; 6.28 −9.333; 7.78 2.462; 9.28 0.322; 10.78 −1.735; 12.28 3.878; 13.78 3.998; 15.28 3.998; 16.78 3.998
```

The work function is 4.008 − (−1.291) = 5.299 eV on the first, and 4.008 − (−1.291) = 5.299 on the second.

## Result and limits

In r²SCAN+rVV10+U the work function is 5.33 and 5.22 eV on the two sides of (001) and 5.07 and 5.07 eV on the two sides of (0 1 −1). On (001) a finer mesh changes it by 0.00 eV. Where a face was relaxed in DFT, its error bar adds that to its last step's change in quadrature, and leaves out the slab's thickness and the functional. The faces are clean and in vacuum. Water, adsorbates or another termination add dipoles, which would move these levels. Spin–orbit coupling is left out. The error of U isn't in the bar.
